# Charges and bonding: Yb4Pb3Se3N12, polymorph S42

The nominal charges in Yb4Pb3Se3N12 are Yb +3, Pb +4, Se +4 and N -3.

It is one ordered structure, in space group P1.

Bader's analysis divides space at the surfaces across which the electron density has no gradient, so that each nucleus has a basin. The basins were found in the density of all electrons, rebuilt from the projector-augmented waves, with the weights of Yu and Trinkle in critic2. The smooth valence density was then added up in them, since a grid can't resolve the cusps at the nuclei.

The cell has 22 atoms, and these vectors in Å, which fix the axes x, y and z and all fractional coordinates: a₁ = (3.9033, 0.0000, 0.0000); a₂ = (-0.0042, 4.6986, 0.0000); a₃ = (-0.0546, -2.2891, 27.1666). The density is that of r²SCAN+rVV10 in VASP at 600 eV, on a 6×5×1 mesh of k-points, and is tabulated on a grid of 60×72×400 points. A Hubbard U − J of 5.5 eV on the f shell of Yb is added, as calculated in VASP for this composition, chosen within the range tried to match HSE06's moment, and the structure is kept as it was relaxed, without a U and with the relaxation's own spins. That relaxation ended with no gap. The spins are in the lowest collinear order that was found for a cell of 22 atoms, with opposed sublattices.

```
       N       E                     dE             d eps       ncg     rms          rms(c)
DAV:   1    -0.468528097410E+03   -0.46853E+03   -0.14626E-04 13495   0.811E-02    0.577E-02
DAV:   2    -0.468528097225E+03    0.18523E-06   -0.17291E-05 10800   0.319E-02    0.594E-02
DAV:   3    -0.468528097783E+03   -0.55865E-06   -0.51734E-06  8370   0.170E-02    0.608E-02
DAV:   4    -0.468528097922E+03   -0.13843E-06   -0.18802E-06  7780   0.109E-02    0.620E-02
DAV:   5    -0.468528097317E+03    0.60502E-06   -0.87317E-07  7310   0.143E-02
   1 F= -.46852810E+03 E0= -.46852679E+03  d E =-.262075E-02  mag=    -0.0019
```

This is critic2's table, with the atoms in order of atomic number. Volumes are in bohr³, each of 0.14818 Å³. The last column has the valence electrons in each basin, and the columns cp, ncp and mult, which label the sites, aren't used. Nor are Pop and Lap, the sums of the whole density and its Laplacian, which the cusps spoil.

```
* Integrated atomic properties
# Integrable properties 1 to 4
# Id   cp   ncp   Name  Z   mult     Volume            Pop             Lap          electrons
  1    1    1      N    7   --   1.61882389E+02  6.97327333E+00  1.50963473E-01  4.97225112E+00
  2    2    2      N    7   --   1.60747879E+02  7.05387241E+00  5.77008168E-02  4.97186487E+00
  3    3    3      N    7   --   1.18214087E+02  8.81227717E+00  3.74553021E+00  6.79596014E+00
  4    4    4      N    7   --   1.06288187E+02  8.76137584E+00  2.25390732E+00  6.78198057E+00
  5    5    5      N    7   --   1.76768215E+02  7.00156065E+00  1.66791894E-01  5.02654475E+00
  6    6    6      N    7   --   1.77444952E+02  6.98118874E+00 -1.25672152E-01  5.00067397E+00
  7    7    7      N    7   --   1.66540068E+02  7.04866705E+00 -1.52187686E-01  4.99941502E+00
  8    8    8      N    7   --   1.62729606E+02  6.97476619E+00 -4.04041702E-02  4.97341110E+00
  9    9    9      N    7   --   1.10809693E+02  8.89074750E+00  6.02122110E+00  6.77016608E+00
  10   10   10     N    7   --   1.03813919E+02  8.80974693E+00  2.42209710E+00  6.76830443E+00
  11   11   11     N    7   --   1.51811658E+02  7.03982839E+00 -1.66294031E-01  5.04331151E+00
  12   12   12     N    7   --   1.54843057E+02  7.04635673E+00  3.80585812E-01  5.04390897E+00
  13   13   13     Se   34  --   2.42848263E+02  3.37314637E+01 -4.68068180E-01  7.03835661E+00
  14   14   14     Se   34  --   2.34560189E+02  3.38006534E+01 -1.20342307E-01  7.07955325E+00
  15   15   15     Se   34  --   1.98148132E+02  3.37353132E+01 -9.63306401E-01  7.14713243E+00
  16   16   16     Yb   70  --   9.06203747E+01  6.99147738E+01 -2.27079672E+00  2.20826078E+01
  17   17   17     Yb   70  --   9.05986642E+01  7.75586955E+01 -7.78820972E+00  2.21040583E+01
  18   18   18     Yb   70  --   9.13588985E+01  7.17859286E+01 -2.67086270E+00  2.20681115E+01
  19   19   19     Yb   70  --   1.00025825E+02  7.06248396E+01 -2.42651420E+00  2.20810074E+01
  20   20   20     Pb   82  --   2.00182309E+02  7.47216619E+01  2.03062945E-01  1.50641261E+01
  21   21   21     Pb   82  --   1.65823553E+02  7.52374920E+01  7.45357183E-01  1.50933113E+01
  22   22   22     Pb   82  --   1.96198012E+02  7.92245063E+01  1.04544042E+00  1.50939414E+01
------------------------------------------------------------------------------------------------
  Sum                            3.36225793E+03  7.11728989E+02 -1.47353241E-11  2.21999999E+02
```

critic2 took 3.8 s, reading the grids included, with 16 threads (Intel(R) Xeon(R) Processor).

The basins hold 222.000 of the cell's 222 valence electrons, and fill 498.24 of its 498.24 Å³. An atom's charge is the valence count that the calculation gives it, less the electrons N in its basin. Its radius is that of a sphere of the basin's volume.

The moments are sums of VASP's spin density in soft-edged spheres round the atoms, as large as can be without overlapping (radii Yb 1.02 Å). They miss the spin between the spheres, so they can lie below VASP's projected moments.

| Site | Atoms | Fractional position | Valence | N | Charge (e) | Volume (Å³) | Radius (Å) | Moment in a sphere (μB) |
| --- | --- | --- | --- | --- | --- | --- | --- | --- |
| Yb1 | 1 | 0.750 0.051 0.860 | 24 | 22.083 | +1.917 | 13.43 | 1.47 | +0.98 |
| Yb2 | 1 | 0.265 0.192 0.138 | 24 | 22.104 | +1.896 | 13.43 | 1.47 | -0.99 |
| Yb3 | 1 | 0.251 0.572 0.902 | 24 | 22.068 | +1.932 | 13.54 | 1.48 | -0.99 |
| Yb4 | 1 | 0.764 0.670 0.092 | 24 | 22.081 | +1.919 | 14.82 | 1.52 | +0.98 |
| Pb1 | 1 | 0.757 0.512 0.771 | 16 | 15.064 | +0.936 | 29.66 | 1.92 | 0.00 |
| Pb2 | 1 | 0.252 0.118 0.994 | 16 | 15.093 | +0.907 | 24.57 | 1.80 | 0.00 |
| Pb3 | 1 | 0.280 0.733 0.224 | 16 | 15.094 | +0.906 | 29.07 | 1.91 | 0.00 |
| Se1 | 1 | 0.774 0.255 0.223 | 6 | 7.038 | -1.038 | 35.99 | 2.05 | 0.00 |
| Se2 | 1 | 0.253 0.010 0.778 | 6 | 7.080 | -1.080 | 34.76 | 2.02 | 0.00 |
| Se3 | 1 | 0.753 0.616 0.986 | 6 | 7.147 | -1.147 | 29.36 | 1.91 | 0.00 |
| N1 | 1 | 0.626 0.072 0.363 | 5 | 4.972 | +0.028 | 23.99 | 1.79 | 0.00 |
| N2 | 1 | 0.133 0.126 0.637 | 5 | 4.972 | +0.028 | 23.82 | 1.78 | 0.00 |
| N3 | 1 | 0.764 0.171 0.097 | 5 | 6.796 | -1.796 | 17.52 | 1.61 | 0.00 |
| N4 | 1 | 0.251 0.078 0.906 | 5 | 6.782 | -1.782 | 15.75 | 1.56 | 0.00 |
| N5 | 1 | 0.573 0.768 0.548 | 5 | 5.027 | -0.027 | 26.19 | 1.84 | 0.00 |
| N6 | 1 | 0.074 0.423 0.453 | 5 | 5.001 | -0.001 | 26.29 | 1.84 | 0.00 |
| N7 | 1 | 0.198 0.595 0.435 | 5 | 4.999 | +0.001 | 24.68 | 1.81 | 0.00 |
| N8 | 1 | 0.705 0.595 0.566 | 5 | 4.973 | +0.027 | 24.11 | 1.79 | 0.00 |
| N9 | 1 | 0.266 0.694 0.135 | 5 | 6.770 | -1.770 | 16.42 | 1.58 | 0.00 |
| N10 | 1 | 0.751 0.553 0.858 | 5 | 6.768 | -1.768 | 15.38 | 1.54 | 0.00 |
| N11 | 1 | 0.259 0.316 0.655 | 5 | 5.043 | -0.043 | 22.50 | 1.75 | 0.00 |
| N12 | 1 | 0.762 0.893 0.343 | 5 | 5.044 | -0.044 | 22.95 | 1.76 | 0.00 |

For an error bar the charges were found again in r²SCAN+U with lighter settings: 500 eV, a 3×2×1 mesh, a grid of 48×60×324 points and no rVV10.

```
* Integrated atomic properties
# Integrable properties 1 to 4
# Id   cp   ncp   Name  Z   mult     Volume            Pop             Lap          electrons
  1    1    1      N    7   --   1.63496990E+02  7.01875217E+00  5.40670311E-02  5.05130686E+00
  2    2    2      N    7   --   1.61613036E+02  6.95004810E+00  1.46990935E-01  5.01739874E+00
  3    3    3      N    7   --   1.18418713E+02  8.76003920E+00 -2.96855266E+00  6.80696650E+00
  4    4    4      N    7   --   1.06427856E+02  8.76674749E+00  1.04588058E+00  6.79167520E+00
  5    5    5      N    7   --   1.76057700E+02  6.95998178E+00 -6.58212208E-02  4.98967715E+00
  6    6    6      N    7   --   1.77405002E+02  6.94846843E+00  3.42950418E-01  5.00308706E+00
  7    7    7      N    7   --   1.66380561E+02  6.96453659E+00  2.85553077E-02  4.99702017E+00
  8    8    8      N    7   --   1.63572709E+02  7.00900588E+00 -1.83343171E-01  5.01032302E+00
  9    9    9      N    7   --   1.10720424E+02  8.75796559E+00 -3.79596043E-01  6.77394603E+00
  10   10   10     N    7   --   1.03915224E+02  8.92757032E+00 -2.31250112E+00  6.77603606E+00
  11   11   11     N    7   --   1.51124865E+02  6.98398285E+00  1.08162644E+00  4.99812237E+00
  12   12   12     N    7   --   1.53824518E+02  6.93660566E+00 -6.36596872E-01  4.96522390E+00
  13   13   13     Se   34  --   2.42875227E+02  3.51980953E+01  1.46151866E+00  7.05815688E+00
  14   14   14     Se   34  --   2.34793670E+02  3.37596384E+01 -2.82711053E+00  7.09699113E+00
  15   15   15     Se   34  --   1.98743867E+02  3.42004663E+01 -8.15635277E-01  7.16816092E+00
  16   16   16     Yb   70  --   9.05141882E+01  7.23736226E+01  4.75945238E+00  2.20706257E+01
  17   17   17     Yb   70  --   9.06129623E+01  6.11157770E+01  6.31046119E-01  2.20981754E+01
  18   18   18     Yb   70  --   9.12480024E+01  6.83681095E+01  1.23976763E+00  2.20586384E+01
  19   19   19     Yb   70  --   1.00244002E+02  6.82946106E+01  3.30601983E+00  2.20801886E+01
  20   20   20     Pb   82  --   1.99650103E+02  7.73510777E+01 -1.83587903E+00  1.50461838E+01
  21   21   21     Pb   82  --   1.64878085E+02  1.31035606E+02 -2.76301279E+00  1.50664101E+01
  22   22   22     Pb   82  --   1.95740223E+02  7.45079887E+01  6.90173365E-01  1.50756771E+01
------------------------------------------------------------------------------------------------
  Sum                            3.36225793E+03  7.47188696E+02  1.46390677E-11  2.21999991E+02
```

critic2 took 2.6 s, reading the grids included, with 16 threads (AMD EPYC).

Then they were found with those settings in the hybrid HSE06, with no U.

```
       N       E                     dE             d eps       ncg     rms          rms(c)
DAV:   1    -0.181712424569E+03   -0.18171E+03   -0.10657E+01  3420   0.354E+01    0.268E+01
DAV:   2    -0.181708582211E+03    0.38424E-02   -0.96407E-01  3676   0.842E+00    0.285E+01
DAV:   3    -0.181645338442E+03    0.63244E-01   -0.23566E-01  3940   0.397E+00    0.226E+01
DAV:   4    -0.181624235541E+03    0.21103E-01   -0.80796E-02  3920   0.221E+00    0.172E+01
DAV:   5    -0.181615580688E+03    0.86549E-02   -0.21073E-02  3532   0.122E+00    0.127E+01
DAV:   6    -0.181612229902E+03    0.33508E-02   -0.64768E-03  2384   0.768E-01    0.943E+00
DAV:   7    -0.181610831997E+03    0.13979E-02   -0.30059E-03  2212   0.516E-01    0.699E+00
DAV:   8    -0.181610177707E+03    0.65429E-03   -0.10907E-03  1816   0.396E-01    0.520E+00
DAV:   9    -0.181609854914E+03    0.32279E-03   -0.63811E-04  1384   0.311E-01    0.387E+00
DAV:  10    -0.181609704419E+03    0.15050E-03   -0.59301E-04  1324   0.263E-01    0.289E+00
DAV:  11    -0.181609642224E+03    0.62195E-04   -0.55431E-04  1308   0.235E-01    0.215E+00
DAV:  12    -0.181609609795E+03    0.32429E-04   -0.36608E-04  1236   0.220E-01    0.161E+00
DAV:  13    -0.181609605519E+03    0.42763E-05   -0.42349E-04  1240   0.204E-01    0.120E+00
DAV:  14    -0.181609624053E+03   -0.18535E-04   -0.48853E-04  1312   0.186E-01
   1 F= -.18160962E+03 E0= -.18160962E+03  d E =-.877720E-05  mag=    -0.0000
```

```
* Integrated atomic properties
# Integrable properties 1 to 4
# Id   cp   ncp   Name  Z   mult     Volume            Pop             Lap          electrons
  1    1    1      N    7   --   1.63632236E+02  7.01687877E+00  8.83066423E-02  5.04969162E+00
  2    2    2      N    7   --   1.61806155E+02  6.94815944E+00  1.49655050E-01  5.01688136E+00
  3    3    3      N    7   --   1.19214583E+02  8.78606153E+00 -3.09286087E+00  6.83183498E+00
  4    4    4      N    7   --   1.06966632E+02  8.78898180E+00  2.33209126E+00  6.81343662E+00
  5    5    5      N    7   --   1.76139308E+02  6.96013396E+00  1.39153492E-03  4.99058323E+00
  6    6    6      N    7   --   1.77428140E+02  6.94846554E+00  2.55569372E-01  5.00352716E+00
  7    7    7      N    7   --   1.66407670E+02  6.96454433E+00  3.94682821E-02  4.99744885E+00
  8    8    8      N    7   --   1.63599509E+02  7.00881751E+00 -1.35186100E-01  5.01094996E+00
  9    9    9      N    7   --   1.11238054E+02  8.78148286E+00 -7.11096103E-01  6.79610935E+00
  10   10   10     N    7   --   1.04454416E+02  8.95017183E+00 -2.20885878E+00  6.79857309E+00
  11   11   11     N    7   --   1.51505262E+02  6.98606741E+00  9.42672219E-01  5.00154878E+00
  12   12   12     N    7   --   1.54154709E+02  6.93880015E+00 -6.32745969E-01  4.96761896E+00
  13   13   13     Se   34  --   2.44155583E+02  3.52208286E+01  1.77442356E+00  7.07847597E+00
  14   14   14     Se   34  --   2.35895735E+02  3.37749392E+01 -2.50068556E+00  7.11299432E+00
  15   15   15     Se   34  --   1.99888597E+02  3.42141846E+01 -1.05524510E+00  7.18103218E+00
  16   16   16     Yb   70  --   9.03867918E+01  7.23611965E+01  4.72311488E+00  2.20589013E+01
  17   17   17     Yb   70  --   9.05771000E+01  6.11062446E+01  4.73683877E-01  2.20880577E+01
  18   18   18     Yb   70  --   9.10740830E+01  6.83522010E+01  1.29789544E+00  2.20433099E+01
  19   19   19     Yb   70  --   9.99893135E+01  6.82816381E+01  3.25653759E+00  2.20666639E+01
  20   20   20     Pb   82  --   1.97502896E+02  7.73206240E+01 -2.03234247E+00  1.50169703E+01
  21   21   21     Pb   82  --   1.62686547E+02  1.30997290E+02 -3.80216600E+00  1.50298898E+01
  22   22   22     Pb   82  --   1.93554607E+02  7.44790793E+01  8.36377222E-01  1.50454918E+01
------------------------------------------------------------------------------------------------
  Sum                            3.36225793E+03  7.47186791E+02 -1.84056104E-11  2.21999991E+02
```

The error bar is the root of the sum of the squares of the two changes in each element's mean. It covers the settings and the choice between these two functionals, and not the choice of how to divide space.

| Element | First run (e) | Lighter settings (e) | HSE06 (e) | ± |
| --- | --- | --- | --- | --- |
| Yb | +1.916 | +1.923 | +1.936 | 0.014 |
| Pb | +0.916 | +0.937 | +0.969 | 0.038 |
| Se | -1.088 | -1.108 | -1.124 | 0.025 |
| N | -0.596 | -0.598 | -0.606 | 0.009 |

Hirshfeld's rule divides space otherwise. It shares the density at each point among the atoms in proportion to their free, neutral densities, and usually gives smaller charges. Here it was applied to the smooth valence density of the first run.

```
* Integrated atomic properties
# Integrable properties 1 to 4
# Id   cp   ncp   Name  Z   mult     Volume            Pop             Lap          electrons
  1    1    1      N    7   --   1.58703438E+02  6.99713497E+00 -3.86898082E-02  4.99617857E+00
  2    2    2      N    7   --   1.56561977E+02  7.07266234E+00 -4.56838661E-02  4.99070089E+00
  3    3    3      N    7   --   6.56094449E+01  7.60569114E+00 -1.73610252E+00  5.59491007E+00
  4    4    4      N    7   --   6.05893049E+01  7.53870788E+00 -1.83729457E+00  5.56263066E+00
  5    5    5      N    7   --   1.75338753E+02  6.97342045E+00  7.68759711E-03  4.99834271E+00
  6    6    6      N    7   --   1.76436984E+02  6.98343594E+00  4.66173837E-03  5.00292812E+00
  7    7    7      N    7   --   1.66564450E+02  7.04635402E+00 -5.40056475E-03  4.99709518E+00
  8    8    8      N    7   --   1.63337950E+02  7.00221984E+00 -1.04600171E-02  5.00092717E+00
  9    9    9      N    7   --   6.06261655E+01  7.66706850E+00 -1.80937196E+00  5.55040328E+00
  10   10   10     N    7   --   5.95835892E+01  7.59222903E+00 -1.82463733E+00  5.55406213E+00
  11   11   11     N    7   --   1.44235387E+02  6.98950506E+00 -1.05411447E-01  4.99292886E+00
  12   12   12     N    7   --   1.47610580E+02  6.99301657E+00 -1.05938640E-01  4.99049131E+00
  13   13   13     Se   34  --   1.83713779E+02  3.29494007E+01 -9.81648568E-01  6.28074680E+00
  14   14   14     Se   34  --   1.76941201E+02  3.29803913E+01 -1.02367989E+00  6.28591049E+00
  15   15   15     Se   34  --   1.45641332E+02  3.27880862E+01 -1.20872146E+00  6.23380651E+00
  16   16   16     Yb   70  --   1.50529098E+02  7.13567358E+01  2.11622528E+00  2.34966723E+01
  17   17   17     Yb   70  --   1.54039661E+02  7.90130238E+01  2.06892204E+00  2.35325324E+01
  18   18   18     Yb   70  --   1.50473903E+02  7.32185271E+01  2.11712958E+00  2.34744832E+01
  19   19   19     Yb   70  --   1.68870397E+02  7.20273925E+01  2.05302191E+00  2.34643885E+01
  20   20   20     Pb   82  --   2.55005259E+02  7.53384997E+01  8.76629403E-01  1.56794914E+01
  21   21   21     Pb   82  --   1.91189326E+02  7.57839568E+01  6.54407577E-01  1.56410515E+01
  22   22   22     Pb   82  --   2.50655950E+02  7.98115293E+01  8.34355516E-01  1.56793166E+01
------------------------------------------------------------------------------------------------
  Sum                            3.36225793E+03  7.11728989E+02 -9.71850378E-11  2.21999999E+02
```

critic2 took 7.3 s, reading the grids included, with 16 threads (Intel(R) Xeon(R) Processor).

| Element | Valence | Mean N | Hirshfeld charge (e) | Bader charge (e) |
| --- | --- | --- | --- | --- |
| Yb | 24 | 23.492 | +0.508 | +1.916 |
| Pb | 16 | 15.667 | +0.333 | +0.916 |
| Se | 6 | 6.267 | -0.267 | -1.088 |
| N | 5 | 5.186 | -0.186 | -0.596 |

The nominal charges are oxidation states that were assumed with the composition, and not calculated, so they need not be this structure's. Against them the mean Bader charges are Yb +1.92 for +3 (64%), Pb +0.92 for +4 (23%), Se -1.09 for +4 (the opposite sign) and N -0.60 for -3 (20%).

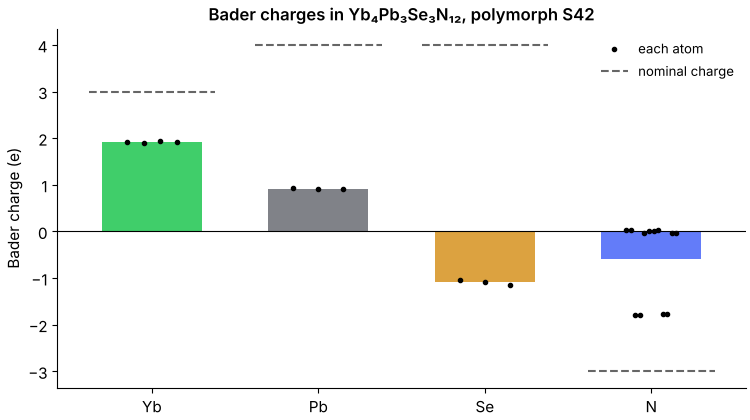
The Bader charge of each atom (dots) and each element's mean (bars), with the assumed nominal charges (dashed).

Neighbours are pairs with no third atom in the sphere that they span, and within 1.2 times either atom's nearest distance, with each distance scaled by the two covalent radii. A contact with under a fifth of the density of the densest one between the same elements is left out, as is one whose line dips twice. Along each pair's straight line the density of all electrons was interpolated, and its least value found. That lies close to the bond critical point of an unbent bond. It is low where closed shells touch, and higher where electrons are shared. Its place divides the distance into two radii.

| Pair | Distance (Å) | In the cell | Least density (e/Å³) | First radius (Å) | Second radius (Å) |
| --- | --- | --- | --- | --- | --- |
| N5–N8 | 1.097 | 1 | 4.818 | 0.55 | 0.55 |
| N6–N7 | 1.097 | 1 | 4.819 | 0.55 | 0.55 |
| N11–N2 | 1.097 | 1 | 4.814 | 0.55 | 0.55 |
| N1–N12 | 1.098 | 1 | 4.813 | 0.55 | 0.55 |
| Yb2–N3 | 2.239 | 1 | 0.524 | 1.16 | 1.07 |
| Yb2–N3 | 2.240 | 1 | 0.521 | 1.16 | 1.08 |
| Yb4–N9 | 2.268 | 1 | 0.496 | 1.18 | 1.09 |
| Yb4–N9 | 2.276 | 1 | 0.486 | 1.18 | 1.09 |
| Yb3–N10 | 2.289 | 1 | 0.478 | 1.19 | 1.10 |
| Yb3–N10 | 2.294 | 1 | 0.472 | 1.19 | 1.10 |
| Yb1–N4 | 2.315 | 1 | 0.451 | 1.20 | 1.11 |
| Yb1–N4 | 2.320 | 1 | 0.446 | 1.21 | 1.11 |
| Yb3–N4 | 2.334 | 1 | 0.435 | 1.19 | 1.14 |
| Yb2–N9 | 2.336 | 1 | 0.428 | 1.19 | 1.14 |
| Yb1–N10 | 2.338 | 1 | 0.430 | 1.19 | 1.15 |
| Yb4–N3 | 2.344 | 1 | 0.426 | 1.20 | 1.15 |
| Yb4–N3 | 2.362 | 1 | 0.409 | 1.20 | 1.16 |
| Yb1–N10 | 2.363 | 1 | 0.410 | 1.21 | 1.16 |
| Yb2–N9 | 2.364 | 1 | 0.404 | 1.21 | 1.16 |
| Yb3–N4 | 2.370 | 1 | 0.405 | 1.21 | 1.16 |
| Pb1–N10 | 2.353 | 1 | 0.469 | 1.25 | 1.11 |
| Pb2–N4 | 2.387 | 1 | 0.435 | 1.27 | 1.12 |
| Pb3–N9 | 2.421 | 1 | 0.410 | 1.28 | 1.14 |
| Pb3–Se1 | 2.962 | 1 | 0.251 | 1.45 | 1.51 |
| Pb3–Se1 | 2.987 | 1 | 0.240 | 1.46 | 1.52 |
| Pb1–Se2 | 3.028 | 1 | 0.220 | 1.48 | 1.54 |
| Pb1–Se2 | 3.052 | 1 | 0.211 | 1.50 | 1.56 |
| Pb2–Se3 | 3.053 | 1 | 0.210 | 1.50 | 1.56 |
| Pb2–Se3 | 3.058 | 1 | 0.208 | 1.50 | 1.56 |
| Pb2–Se3 | 3.067 | 2 | 0.205 | 1.50 | 1.56 |
| Pb1–Se2 | 3.072 | 1 | 0.204 | 1.51 | 1.57 |
| Pb1–Se2 | 3.091 | 1 | 0.197 | 1.51 | 1.58 |
| Pb3–Se1 | 3.122 | 1 | 0.189 | 1.53 | 1.59 |
| Pb3–Se1 | 3.151 | 1 | 0.180 | 1.54 | 1.61 |
| Yb4–Se3 | 2.876 | 1 | 0.233 | 1.32 | 1.55 |
| Yb1–Se2 | 2.945 | 1 | 0.221 | 1.35 | 1.59 |
| Yb1–Se2 | 2.968 | 1 | 0.211 | 1.37 | 1.60 |
| Yb2–Se1 | 3.010 | 1 | 0.194 | 1.38 | 1.63 |
| Yb3–Se3 | 3.011 | 2 | 0.186 | 1.39 | 1.63 |
| Yb2–Se1 | 3.050 | 1 | 0.179 | 1.40 | 1.65 |
| Yb1–Yb3 | 3.255 | 1 | 0.128 | 1.63 | 1.63 |
| Yb1–Yb3 | 3.258 | 1 | 0.129 | 1.63 | 1.63 |
| Yb1–Yb3 | 3.260 | 1 | 0.129 | 1.63 | 1.63 |
| Yb1–Yb3 | 3.262 | 1 | 0.128 | 1.63 | 1.63 |
| Yb2–Pb3 | 3.324 | 1 | 0.105 | 1.56 | 1.76 |
| Yb2–Pb3 | 3.331 | 1 | 0.104 | 1.53 | 1.80 |
| Yb2–Pb2 | 3.898 | 1 | 0.052 | 1.83 | 2.07 |
| Yb4–Pb2 | 4.024 | 1 | 0.048 | 1.89 | 2.13 |
| Yb4–Pb2 | 4.049 | 1 | 0.047 | 1.90 | 2.15 |
| Yb4–Pb2 | 4.066 | 1 | 0.047 | 1.91 | 2.15 |
| Yb4–Pb2 | 4.087 | 1 | 0.046 | 1.92 | 2.17 |

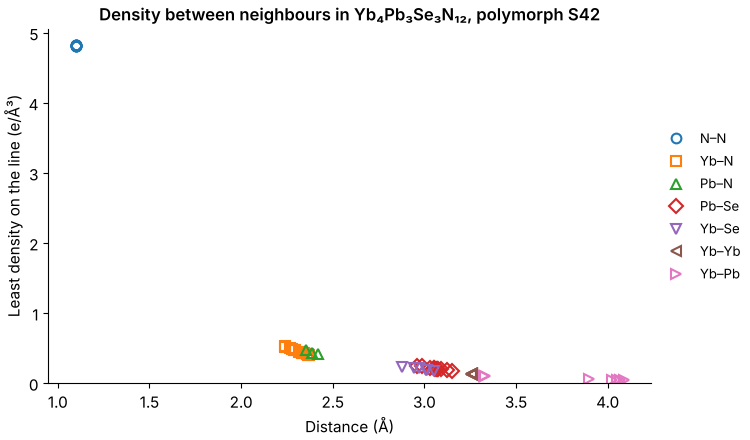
The least electron density on the straight line between each pair of neighbours, against their distance.

This is the density in e/Å³ along the densest contact of each pair of elements, against the share of the way from the first atom to the second.

| Share | N–N, 1.10 Å | Yb–N, 2.24 Å | Pb–N, 2.35 Å | Pb–Se, 2.96 Å | Yb–Se, 2.88 Å | Yb–Yb, 3.26 Å | Yb–Pb, 3.32 Å |
| --- | --- | --- | --- | --- | --- | --- | --- |
| 0.15 | 23.8 | 58.1 | 38.8 | 19.5 | 20.1 | 12.5 | 11.6 |
| 0.20 | 9.46 | 16.7 | 16.7 | 7.79 | 6.77 | 4.43 | 4.13 |
| 0.25 | 6.06 | 7.25 | 8.03 | 3.01 | 2.96 | 1.7 | 1.56 |
| 0.30 | 5.25 | 3.77 | 3.71 | 1.27 | 1.28 | 0.645 | 0.585 |
| 0.35 | 5.03 | 2 | 1.78 | 0.623 | 0.578 | 0.29 | 0.246 |
| 0.40 | 4.92 | 1.09 | 0.957 | 0.367 | 0.313 | 0.17 | 0.135 |
| 0.45 | 4.84 | 0.675 | 0.61 | 0.269 | 0.235 | 0.136 | 0.106 |
| 0.50 | 4.82 | 0.536 | 0.484 | 0.252 | 0.25 | 0.129 | 0.11 |
| 0.55 | 4.84 | 0.544 | 0.477 | 0.288 | 0.32 | 0.137 | 0.137 |
| 0.60 | 4.92 | 0.667 | 0.561 | 0.376 | 0.44 | 0.171 | 0.2 |
| 0.65 | 5.03 | 0.916 | 0.75 | 0.529 | 0.627 | 0.29 | 0.345 |
| 0.70 | 5.25 | 1.32 | 1.08 | 0.769 | 0.899 | 0.642 | 0.706 |
| 0.75 | 6.05 | 1.91 | 1.58 | 1.19 | 1.36 | 1.69 | 1.72 |
| 0.80 | 9.48 | 2.69 | 2.29 | 2.5 | 2.9 | 4.42 | 4.87 |
| 0.85 | 23.8 | 3.65 | 3.18 | 10.1 | 11.6 | 12.5 | 14 |

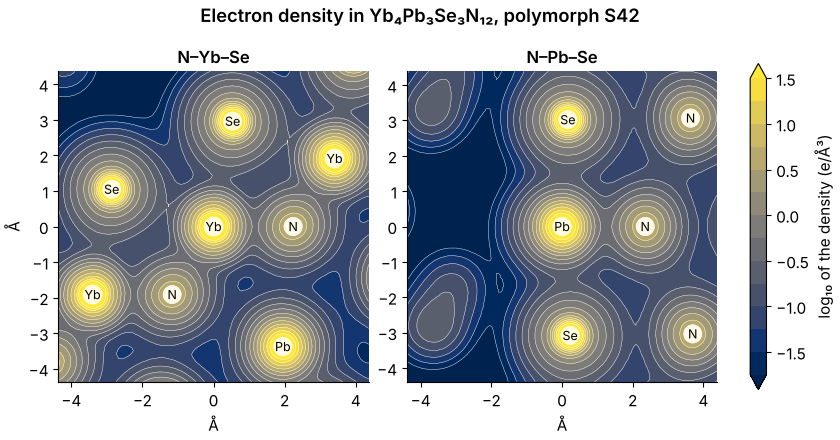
The density of all electrons in planes through N–Yb–Se and N–Pb–Se, with contours a quarter of a decade apart. Atoms within 0.35 Å of a plane are labelled.

The electron localisation function, ELF, is near 1 where electrons pair, 0.5 in a uniform gas, and near 0 between closed shells. It was found from the smooth valence orbitals, as the mean of the two spins', on a grid of 24×28×168 points, so it is only qualitative near a nucleus, and means nothing inside the cores. These are its values along the same lines.

| Share | N–N | Yb–N | Pb–N | Pb–Se | Yb–Se | Yb–Yb | Yb–Pb |
| --- | --- | --- | --- | --- | --- | --- | --- |
| 0.25 | 0.50 | 0.82 | 0.14 | 0.24 | 0.71 | 0.62 | 0.59 |
| 0.30 | 0.65 | 0.74 | 0.19 | 0.38 | 0.53 | 0.34 | 0.33 |
| 0.35 | 0.76 | 0.59 | 0.30 | 0.39 | 0.28 | 0.11 | 0.11 |
| 0.40 | 0.83 | 0.38 | 0.34 | 0.28 | 0.12 | 0.06 | 0.04 |
| 0.45 | 0.86 | 0.21 | 0.30 | 0.24 | 0.11 | 0.07 | 0.05 |
| 0.50 | 0.87 | 0.16 | 0.26 | 0.32 | 0.33 | 0.08 | 0.09 |
| 0.55 | 0.86 | 0.29 | 0.35 | 0.50 | 0.68 | 0.07 | 0.14 |
| 0.60 | 0.83 | 0.56 | 0.53 | 0.69 | 0.85 | 0.06 | 0.19 |
| 0.65 | 0.77 | 0.75 | 0.70 | 0.80 | 0.89 | 0.11 | 0.29 |
| 0.70 | 0.66 | 0.82 | 0.78 | 0.83 | 0.90 | 0.32 | 0.38 |
| 0.75 | 0.50 | 0.82 | 0.78 | 0.83 | 0.88 | 0.61 | 0.31 |

| Pair | Mean ELF where the density is least |
| --- | --- |
| N–N | 0.87 |
| Yb–N | 0.18 |
| Pb–N | 0.28 |
| Pb–Se | 0.25 |
| Yb–Se | 0.13 |
| Yb–Yb | 0.08 |
| Yb–Pb | 0.06 |

Its maxima above 0.6 that lie over 0.45 Å from every nucleus mark bonding pairs, lone pairs, or the closed outer shell of an anion or a cation. One this close to a heavy atom can lie inside its core. In a void with almost no density the function is unreliable. Those over 0.5 Å beyond the nearest atom's covalent radius aren't listed. This is the highest beside each site.

| Nearest site | ELF | Fractional position | Distance (Å) | Next nearest | Its distance (Å) |
| --- | --- | --- | --- | --- | --- |
| N2 | 0.97 | 0.042 0.000 0.625 | 0.74 | N11 | 1.84 |
| N7 | 0.97 | 0.292 0.714 0.423 | 0.76 | N6 | 1.86 |
| N1 | 0.97 | 0.542 0.179 0.375 | 0.67 | N12 | 1.77 |
| N5 | 0.97 | 0.500 0.893 0.536 | 0.76 | N8 | 1.86 |
| N6 | 0.97 | 0.000 0.321 0.464 | 0.66 | N7 | 1.76 |
| N8 | 0.97 | 0.792 0.500 0.577 | 0.66 | N5 | 1.76 |
| N11 | 0.97 | 0.333 0.429 0.667 | 0.66 | N2 | 1.76 |
| N12 | 0.97 | 0.833 0.786 0.327 | 0.69 | N1 | 1.78 |
| Se1 | 0.91 | 0.792 0.250 0.256 | 0.91 | N12 | 3.01 |
| Se2 | 0.91 | 0.250 0.000 0.744 | 0.94 | N11 | 2.95 |
| Se3 | 0.90 | 0.750 0.643 0.018 | 0.86 | Yb4 | 2.02 |
| Yb3 | 0.86 | 0.375 0.571 0.911 | 0.54 | N10 | 2.06 |
| Yb4 | 0.86 | 0.750 0.607 0.107 | 0.52 | N3 | 2.05 |
| Yb2 | 0.86 | 0.250 0.179 0.119 | 0.51 | N3 | 1.99 |
| N9 | 0.85 | 0.167 0.571 0.131 | 0.69 | Yb2 | 1.85 |
| N10 | 0.85 | 0.625 0.643 0.863 | 0.66 | Yb3 | 1.85 |
| Yb1 | 0.85 | 0.750 0.964 0.869 | 0.49 | N10 | 1.93 |
| N4 | 0.85 | 0.125 0.179 0.905 | 0.69 | Yb3 | 1.92 |
| N3 | 0.85 | 0.667 0.286 0.095 | 0.67 | Yb4 | 1.85 |
| Pb1 | 0.66 | 0.750 0.500 0.714 | 1.55 | N11 | 2.60 |
| Pb3 | 0.62 | 0.292 0.786 0.280 | 1.51 | N12 | 2.53 |

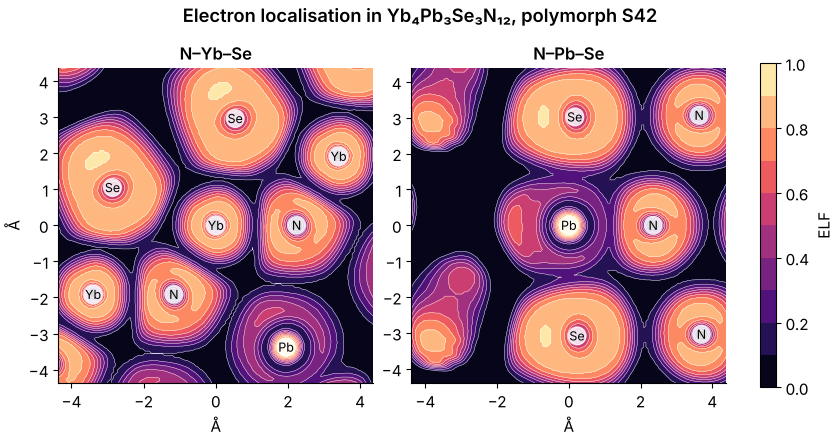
The electron localisation function of the valence electrons in planes through N–Yb–Se and N–Pb–Se. Atoms within 0.35 Å of a plane are labelled, and values inside their cores mean nothing. Any specks or ragged edges where the density is low are numerical noise.

VASP averages an electron's electrostatic energy in the smooth density over a small sphere round each nucleus. Between atoms of one element, a lower energy tends to bind the core electrons more tightly. It isn't a core level, which also feels exchange and correlation, and the true shape of the atom's own shells inside its sphere. So calculated core levels can split by more or less. These are VASP's values in eV, with the atoms in order of atomic number.

```
 average (electrostatic) potential at core
       1-127.1205       2-127.7095       3-121.8519       4-123.0805       5-127.5181
       6-127.2859       7-127.2865       8-127.5215       9-122.4333      10-123.3180
      11-127.7258      12-127.1331      13 -59.2974      14 -60.1885      15 -60.4283
      16 -79.6376      17 -78.3343      18 -79.7563      19 -78.7699      20 -59.6245
      21 -59.3864      22 -58.8079
```

| Site | Energy at the core (eV) | Below the element's mean (eV) | Madelung potential of the Bader charges (V) | Of the nominal charges (V) |
| --- | --- | --- | --- | --- |
| Yb1 | -79.638 | +0.51 | -17.70 | +219.75 |
| Yb2 | -78.334 | -0.79 | -18.16 | +204.34 |
| Yb3 | -79.756 | +0.63 | -17.91 | +265.22 |
| Yb4 | -78.770 | -0.35 | -17.72 | +252.85 |
| Pb1 | -59.624 | +0.35 | -8.22 | +71.42 |
| Pb2 | -59.386 | +0.11 | -7.73 | +314.03 |
| Pb3 | -58.808 | -0.47 | -8.33 | +67.67 |
| Se1 | -59.297 | -0.67 | +7.99 | +73.77 |
| Se2 | -60.188 | +0.22 | +8.99 | +90.41 |
| Se3 | -60.428 | +0.46 | +10.54 | +318.57 |
| N1 | -127.121 | +1.29 | -1.57 | -249.02 |
| N2 | -127.710 | +1.88 | -0.96 | -242.64 |
| N3 | -121.852 | -3.98 | +19.80 | +307.95 |
| N4 | -123.081 | -2.75 | +19.78 | +329.77 |
| N5 | -127.518 | +1.69 | -0.30 | -374.79 |
| N6 | -127.286 | +1.45 | – | -377.88 |
| N7 | -127.287 | +1.45 | – | -362.69 |
| N8 | -127.522 | +1.69 | -0.97 | -359.76 |
| N9 | -122.433 | -3.40 | +19.77 | +267.89 |
| N10 | -123.318 | -2.51 | +19.97 | +277.41 |
| N11 | -127.726 | +1.89 | +0.17 | -200.54 |
| N12 | -127.133 | +1.30 | -0.52 | -203.41 |

The Madelung potentials are Ewald sums over point charges at the other nuclei. A higher one binds electrons more tightly, but it leaves out the atom's own charge and the shapes of its neighbours, so it need not follow small shifts. Their energy, E = ½ Σ qV, is -7.51 eV per atom with the Bader charges and 230.30 with the nominal ones.
